# The orderings of BaSrMo3PbO9 on framework F3

The nominal charges in BaSrMo3PbO9 are Ba +2, Sr +2, Mo +4, Pb +2 and O -2. This lists ways in which its elements can be arranged on one framework, each relaxed, atoms and cell together. These energies come from a learned interatomic potential, not from DFT, and are for static structures at zero pressure.

Framework F3 was taken from state S1249. In its cell of 30 atoms, Sr, Ba and Pb share sites, which gives 90 arrangements. With the shared sites taken as alike it has space group Cmcm, and 8 symmetry operations map the cell on itself. Symmetry leaves 27 distinct ones, and all were relaxed.

The mean cell, in Å and degrees: a 5.720, b 5.721, c 13.683, α 90.0, β 90.0, γ 60.2
Its other atoms, in fractional coordinates:
Mo 0.670 0.664 0.158
Mo 0.333 0.328 0.842
Mo 0.333 0.328 0.659
Mo 0.002 0.996 0.001
Mo 0.001 0.996 0.501
Mo 0.670 0.664 0.342
O 0.159 0.165 0.916
O 0.833 0.327 0.082
O 0.671 0.153 0.919
O 0.845 0.827 0.085
O 0.506 0.998 0.751
O 0.509 0.485 0.751
O 0.000 0.474 0.250
O 0.497 0.995 0.250
O 0.492 0.508 0.250
O 0.332 0.838 0.418
O 0.170 0.666 0.919
O 0.333 0.839 0.082
O 0.670 0.154 0.583
O 0.170 0.665 0.582
O 0.159 0.165 0.585
O 0.003 0.516 0.751
O 0.833 0.327 0.418
O 0.843 0.827 0.416
The shared sites:
1 0.337 0.331 0.108
2 0.338 0.331 0.397
3 0.014 0.003 0.251
4 0.989 0.988 0.751
5 0.665 0.661 0.604
6 0.666 0.661 0.897

Each line gives the elements on the shared sites in that order, the space group before relaxing if it isn't P1, the number of arrangements that symmetry makes the same as this one, the relaxed volume in Å³/atom, and the energy in meV per atom above the lowest state of BaSrMo3PbO9 that the search found. 

Sr Pb Sr Ba Pb Ba, Cm, ×4, 12.92, +25.2
Sr Pb Ba Ba Sr Pb, Cmc21, ×2, 12.93, +26.8
Pb Pb Sr Ba Ba Sr, Cm, ×4, 12.91, +26.3
Ba Pb Pb Ba Sr Sr, Cm, ×4, 12.96, +24.2
Sr Pb Sr Pb Ba Ba, Cm, ×4, 12.95, +20.7
Ba Pb Ba Pb Sr Sr, Cm, ×4, 12.96, +23.4
Sr Ba Sr Pb Pb Ba, Cm, ×4, 12.96, +20.9
Pb Pb Sr Sr Ba Ba, Amm2, ×2, 12.91, +23.4
Ba Ba Pb Pb Sr Sr, Amm2, ×2, 12.99, +20.1
Ba Pb Sr Ba Sr Pb, Cm, ×4, 12.93, +23.6
Ba Pb Sr Sr Ba Pb, Cmc21, ×2, 12.94, +19.7
Sr Pb Ba Pb Sr Ba, Cm, ×4, 12.96, +24.3
Ba Pb Sr Pb Ba Sr, Cm, ×4, 12.96, +22.0
Sr Pb Pb Ba Sr Ba, Cm, ×4, 12.95, +23.7
Pb Pb Ba Sr Ba Sr, Cm, ×4, 12.91, +26.4
Sr Ba Pb Pb Ba Sr, C2/m, ×2, 12.97, +19.1
Sr Pb Sr Ba Ba Pb, Cm, ×4, 12.93, +21.4
Pb Pb Ba Ba Sr Sr, Amm2, ×2, 12.91, +30.6
Ba Pb Sr Ba Pb Sr, Cm, ×4, 12.93, +27.4
Sr Pb Ba Ba Pb Sr, C2/m, ×2, 12.91, +29.9
Ba Pb Sr Sr Pb Ba, C2/m, ×2, 12.92, +23.3
Sr Ba Pb Pb Sr Ba, Cmc21, ×2, 12.99, +20.1
Sr Pb Ba Pb Ba Sr, Cm, ×4, 12.96, +23.2
Sr Ba Sr Pb Ba Pb, Cm, ×4, 12.96, +21.2
Sr Pb Pb Ba Ba Sr, Cm, ×4, 12.95, +22.6
Ba Pb Sr Pb Sr Ba, Cm, ×4, 12.96, +22.3
Ba Ba Sr Pb Pb Sr, Cm, ×4, 12.96, +22.3

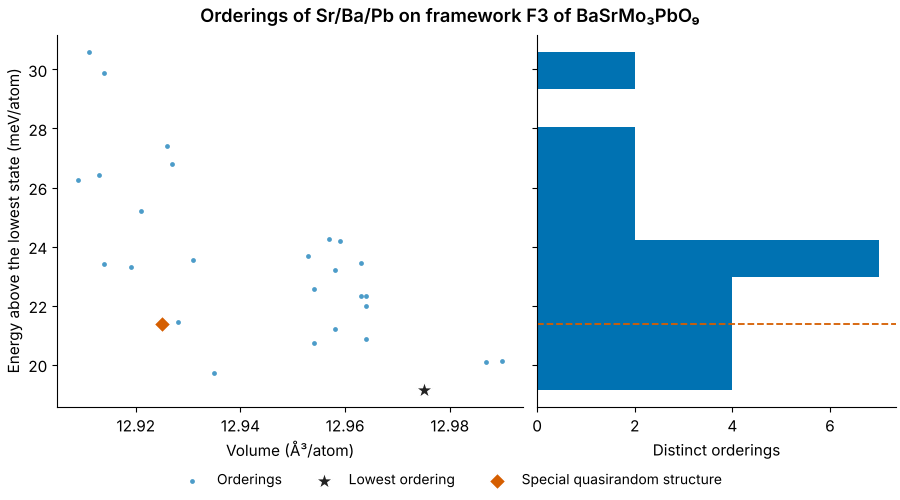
The 27 distinct orderings of Sr/Ba/Pb in the 30-atom cell of framework F3 lie from +19.1 to +30.6 meV/atom once relaxed. The special quasirandom structure lies at +21.4. The mean over all arrangements is +23.5.
